# Local structure and the atoms' vibrations: MnAsTe4F, polymorph S1

The nominal charges in MnAsTe4F are Mn +4, As +5, Te -2 and F -1.

The phonons here are calculated in the learned interatomic potential that was used for the structure search.

Total scattering and X-ray absorption fine structure see distances between atoms, blurred by vibration. Neighbours tend to move together, so the blur is less than their separate motions would give. For two atoms joined by the unit vector d, the mean square relative displacement is σ² = d·U₁·d + d·U₂·d − 2⟨(d·u₁)(d·u₂)⟩, where U is an atom's own mean square displacement and the last term is summed over all the phonons with their phases.

## Polymorph S1

The phonons are the learned potential's, from a supercell of 196 atoms and a mesh of 18×8×8 wave vectors. Distances are those of its static structure, with no thermal expansion.

### Near contacts

Each row is a set of contacts that symmetry makes equal, in the first shell of its two elements. Two elements are listed if their shortest distance is within 1.25 times the larger of their nearest-neighbour distances. A shell ends at the widest gap in their distances that begins within 1.35 times the shortest. σ² is in Å². The last column is the share of the two atoms' separate motion at 300 K that their moving together removes.

| Pair | Length (Å) | In the primitive cell | σ² at 20 K | σ² at 100 K | σ² at 200 K | σ² at 300 K | σ² at 450 K | σ² at 600 K | Correlation |
| --- | --- | --- | --- | --- | --- | --- | --- | --- | --- |
| F–F | 2.511 | 2 | 0.0048 | 0.0052 | 0.0065 | 0.0083 | 0.0113 | 0.0145 | 67% |
| Mn–F | 2.106 | 4 | 0.0037 | 0.0040 | 0.0051 | 0.0067 | 0.0092 | 0.0120 | 71% |
| Mn–F | 2.153 | 2 | 0.0044 | 0.0049 | 0.0066 | 0.0088 | 0.0124 | 0.0162 | 74% |
| Te–F | 3.145 | 2 | 0.0046 | 0.0062 | 0.0097 | 0.0136 | 0.0197 | 0.0260 | 57% |
| Te–F | 3.548 | 4 | 0.0069 | 0.0107 | 0.0183 | 0.0264 | 0.0390 | 0.0516 | 31% |
| Te–F | 3.664 | 4 | 0.0070 | 0.0108 | 0.0185 | 0.0268 | 0.0395 | 0.0524 | 34% |
| Te–F | 3.669 | 2 | 0.0072 | 0.0115 | 0.0199 | 0.0289 | 0.0427 | 0.0566 | 29% |
| Te–F | 3.697 | 2 | 0.0073 | 0.0116 | 0.0200 | 0.0291 | 0.0430 | 0.0570 | 28% |
| Mn–Te | 2.848 | 2 | 0.0028 | 0.0037 | 0.0060 | 0.0086 | 0.0126 | 0.0167 | 78% |
| Mn–Te | 2.959 | 2 | 0.0033 | 0.0051 | 0.0087 | 0.0127 | 0.0187 | 0.0249 | 64% |
| Mn–Te | 3.220 | 4 | 0.0043 | 0.0083 | 0.0153 | 0.0225 | 0.0334 | 0.0444 | 27% |
| As–As | 2.961 | 2 | 0.0037 | 0.0061 | 0.0107 | 0.0156 | 0.0232 | 0.0308 | 39% |
| Te–As | 2.638 | 2 | 0.0019 | 0.0022 | 0.0033 | 0.0046 | 0.0066 | 0.0087 | 88% |
| Te–As | 2.693 | 4 | 0.0022 | 0.0027 | 0.0042 | 0.0060 | 0.0087 | 0.0115 | 78% |
| Te–Te | 2.896 | 4 | 0.0022 | 0.0034 | 0.0059 | 0.0086 | 0.0128 | 0.0169 | 73% |
| Te–Te | 3.097 | 4 | 0.0031 | 0.0061 | 0.0113 | 0.0166 | 0.0248 | 0.0330 | 49% |

Where a shell is narrow, a measurement sees its thermal σ² and the static variance of its lengths added together. By kind, and split at any gap of over 0.2 Å, these are:

| Pair | Contacts in the primitive cell | Mean length (Å) | Static variance (Å²) | Thermal σ² at 20 K (Å²) | At 300 K | Range of lengths (Å) | Range of σ² at 300 K |
| --- | --- | --- | --- | --- | --- | --- | --- |
| F–F | 2 | 2.511 | 0.0000 | 0.0048 | 0.0083 | 2.511 to 2.511 | 0.0083 to 0.0083 |
| Mn–F | 6 | 2.122 | 0.0005 | 0.0039 | 0.0074 | 2.106 to 2.153 | 0.0067 to 0.0088 |
| Te–F from 3.15 Å | 2 | 3.145 | 0.0000 | 0.0046 | 0.0136 | 3.145 to 3.145 | 0.0136 to 0.0136 |
| Te–F from 3.55 Å | 12 | 3.632 | 0.0036 | 0.0070 | 0.0274 | 3.548 to 3.697 | 0.0264 to 0.0291 |
| Mn–Te from 2.85 Å | 4 | 2.904 | 0.0031 | 0.0031 | 0.0106 | 2.848 to 2.959 | 0.0086 to 0.0127 |
| Mn–Te from 3.22 Å | 4 | 3.220 | 0.0000 | 0.0043 | 0.0225 | 3.220 to 3.220 | 0.0225 to 0.0225 |
| As–As | 2 | 2.961 | 0.0000 | 0.0037 | 0.0156 | 2.961 to 2.961 | 0.0156 to 0.0156 |
| Te–As | 6 | 2.675 | 0.0007 | 0.0021 | 0.0055 | 2.638 to 2.693 | 0.0046 to 0.0060 |
| Te–Te from 2.90 Å | 4 | 2.896 | 0.0000 | 0.0022 | 0.0086 | 2.896 to 2.896 | 0.0086 to 0.0086 |
| Te–Te from 3.10 Å | 4 | 3.097 | 0.0000 | 0.0031 | 0.0166 | 3.097 to 3.097 | 0.0166 to 0.0166 |

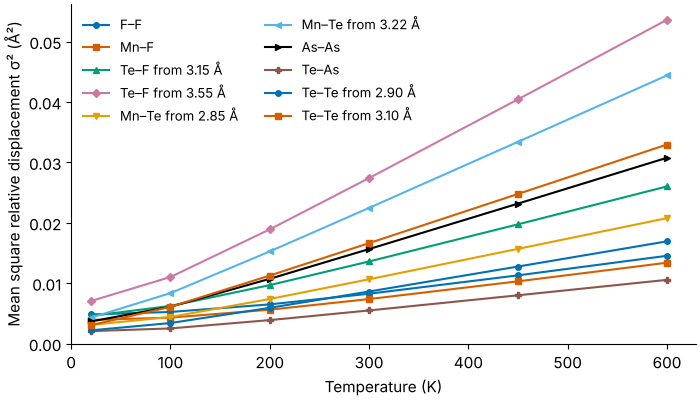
The mean σ² of each kind of near contact in S1. A stiff bond has a small value that rises slowly.

### Pair distribution

Every pair within 13.5 Å adds a Gaussian of variance σ² at its distance. With ρᵢⱼ(r) the pairs of two elements per Å and per atom, each counted from both of its atoms, ρ the atoms per Å³ and w an element's weight, G(r) = Σ wᵢ·wⱼ·ρᵢⱼ(r)/(⟨w⟩²·r) − 4πr·ρ. Here ρ = 1/26.154. For X-rays w is taken as the atomic number, and for neutrons it is the natural element's scattering length in pymatgen's table. That length is negative for Mn, whose pairs with the other elements give negative peaks. At 300 K, in 1/Å²:

| r (Å) | X-rays | neutrons |
| --- | --- | --- |
| 1.20 | −0.58 | −0.58 |
| 1.30 | −0.62 | −0.62 |
| 1.40 | −0.67 | −0.67 |
| 1.50 | −0.72 | −0.72 |
| 1.60 | −0.77 | −0.77 |
| 1.70 | −0.82 | −0.82 |
| 1.80 | −0.86 | −0.87 |
| 1.90 | −0.90 | −0.99 |
| 2.00 | −0.85 | −1.74 |
| 2.10 | −0.74 | −2.88 |
| 2.20 | −0.89 | −2.23 |
| 2.30 | −1.07 | −1.28 |
| 2.40 | −1.13 | −0.78 |
| 2.50 | −1.02 | −0.17 |
| 2.60 | 0.02 | 1.27 |
| 2.70 | 0.71 | 1.66 |
| 2.80 | 0.67 | 0.15 |
| 2.90 | 1.27 | 0.25 |
| 3.00 | 0.85 | 0.23 |
| 3.10 | 0.27 | −0.16 |
| 3.20 | −0.24 | −0.74 |
| 3.30 | −0.68 | −0.99 |
| 3.40 | −0.63 | −0.26 |
| 3.50 | −0.23 | 0.90 |
| 3.60 | 0.03 | 1.63 |
| 3.70 | −0.05 | 1.56 |
| 3.80 | 0.06 | 1.32 |
| 3.90 | 1.07 | 1.95 |
| 4.00 | 2.19 | 2.73 |
| 4.10 | 1.90 | 1.97 |
| 4.20 | 0.70 | 0.36 |
| 4.30 | 0.06 | −0.68 |
| 4.40 | 0.19 | −1.06 |
| 4.50 | 0.44 | −1.21 |
| 4.60 | 0.41 | −1.15 |
| 4.70 | 0.22 | −0.97 |
| 4.80 | −0.06 | −1.05 |
| 4.90 | −0.42 | −1.29 |
| 5.00 | −0.80 | −1.23 |
| 5.10 | −1.00 | −0.82 |
| 5.20 | −0.89 | −0.30 |
| 5.30 | −0.58 | 0.30 |
| 5.40 | −0.38 | 0.79 |
| 5.50 | −0.41 | 0.85 |
| 5.60 | −0.63 | 0.44 |
| 5.70 | −0.92 | −0.08 |
| 5.80 | −1.04 | −0.32 |
| 5.90 | −0.74 | −0.20 |
| 6.00 | −0.33 | −0.02 |
| 6.10 | −0.17 | 0.19 |
| 6.20 | 0.03 | 0.57 |
| 6.30 | 0.25 | 0.67 |
| 6.40 | 0.15 | 0.23 |
| 6.50 | −0.15 | −0.42 |
| 6.60 | −0.20 | −0.82 |
| 6.70 | 0.18 | −0.86 |
| 6.80 | 0.72 | −0.75 |
| 6.90 | 1.17 | −0.53 |
| 7.00 | 1.51 | −0.15 |
| 7.10 | 1.81 | 0.27 |
| 7.20 | 1.92 | 0.63 |
| 7.30 | 1.65 | 0.97 |
| 7.40 | 1.03 | 1.21 |
| 7.50 | 0.32 | 1.14 |
| 7.60 | −0.24 | 0.71 |
| 7.70 | −0.58 | 0.00 |
| 7.80 | −0.80 | −0.71 |
| 7.90 | −0.87 | −0.94 |
| 8.00 | −0.85 | −0.66 |

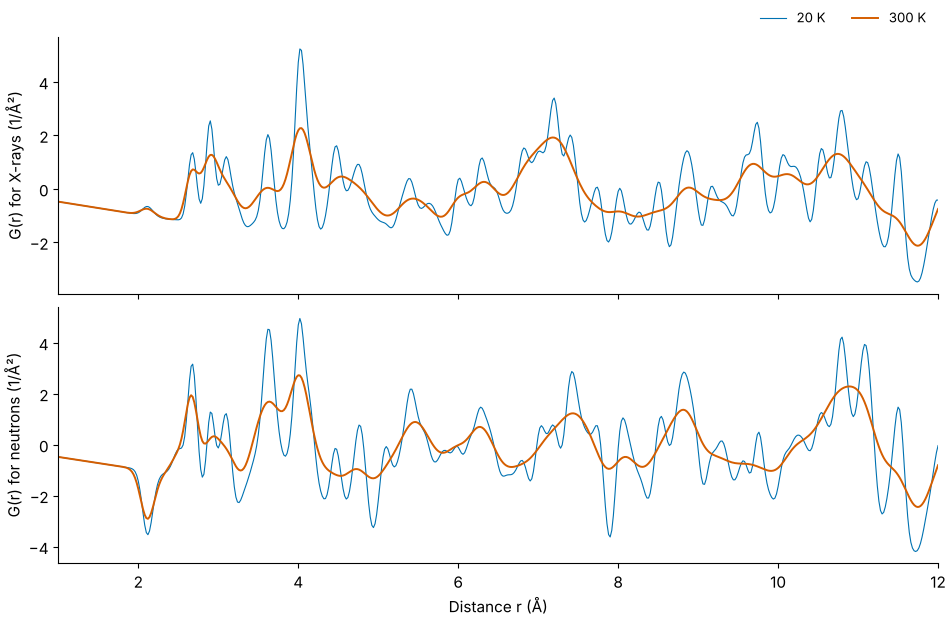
The reduced pair distribution function of S1 at 20 and 300 K, weighted for X-rays and for neutrons. The peaks' widths come from harmonic vibration alone, with no instrument's blur.

### Kinetic energies and isotopes

An atom's kinetic energy K is half of its share of every mode's energy, and its mean force constant is its mass times its mean square angular frequency. K exceeds the classical 3kT/2 by an amount that, when hot, goes as the force constant over the mass, so among one element's sites the stiffest draws the heavy isotopes most. Modes too soft to count elsewhere are given their classical energy here. For a nominal isotope one unit heavier than the element's mean mass m, whether or not it has one, ln β = (K/kT − 3/2)/(m + 1), to first order in the mass. For the first site below at 300 K that is (44.762/25.852 − 1.5)/(19.00 + 1) = 11.57×10⁻³. Between two phases at equilibrium the difference of their 1000 ln β is the vibrational part of the fractionation, per thousand. In the heaviest elements the nucleus's size matters more.

| Element | Atoms | Nearest neighbour (Å) | K at 20 K (meV) | K at 300 K | K at 600 K | Force constant (N/m) | 1000 ln β at 300 K | At 600 K |
| --- | --- | --- | --- | --- | --- | --- | --- | --- |
| F | 2 | 2.106 | 24.463 | 44.762 | 80.660 | 95 | 11.57 | 3.00 |
| Mn | 2 | 2.106 | 14.858 | 41.023 | 78.697 | 100 | 1.55 | 0.39 |
| As | 2 | 2.638 | 13.495 | 40.550 | 78.450 | 107 | 0.90 | 0.23 |
| Te | 2 | 2.638 | 8.784 | 39.578 | 77.959 | 82 | 0.24 | 0.06 |
| Te | 2 | 2.848 | 8.860 | 39.561 | 77.949 | 80 | 0.24 | 0.06 |
| Te | 2 | 2.693 | 8.936 | 39.597 | 77.968 | 83 | 0.25 | 0.06 |
| Te | 2 | 2.896 | 8.458 | 39.481 | 77.909 | 72 | 0.21 | 0.05 |

## Limits

As a test, six supercells were drawn from the harmonic phonons' own distribution of displacements, with zero-point motion. This is the rms force that the harmonic constants miss in them, as a share of the whole, at the first of 100, 300 and 600 K where it passes 40%. A large share need not shift an element's mean frequency much.

| T (K) | All atoms of S1 | F | Mn | As | Te |
| --- | --- | --- | --- | --- | --- |
| 600 | 44% | 52% | 53% | 34% | 39% |

The motion is harmonic, so the peaks are symmetric. These values have no error bar of their own. The potential has no spins, so magnetic order, its heat capacity and its coupling to the lattice are left out. In S1 44% of the rms force at 600 K isn't harmonic, so its values at that temperature and above are rough. No separate long-range electric term is added to the phonons, so the splitting of longitudinal from transverse optical modes is missing at Γ and rough near it. A shell ends at the widest gap in its distances that begins within 1.35 times the shortest. For loose contacts a small change of structure can move that end far, so their counts and means can't be compared between polymorphs. The F–F contacts stop at 2.511 Å, and the next is at 4.005 Å. The Te–F contacts stop at 3.697 Å, and the next is at 4.375 Å.
